# Inelastic neutron scattering: K3AgSe2O6, polymorph F3

The nominal charges in K3AgSe2O6 are K +1, Ag +1, Se +4 and O -2.

The phonons here are calculated in the learned interatomic potential that was used for the structure search.

A neutron that creates a phonon loses that phonon's energy, so the scattering at each momentum transfer Q maps the spectrum. For one mode of angular frequency ω and eigenvector e, the strength is |Σ b·exp(−Q·U·Q/2)·(Q·e)/√m|²·(n + 1)·ħ/(2ω). Σ runs over the primitive cell's N atoms, b is the natural element's coherent scattering length in pymatgen's table, U the atom's mean square displacement, m its mass and n the mode's occupation. The dynamical matrix is taken at Q with the atoms' positions in its phases, so e already holds the phase factor through which the atoms interfere. S(Q, E) is the sum of the strengths in an energy bin, averaged over the directions of Q, and divided by N and by the bin's width. Modes under 0.1 THz are left out.

Polymorph F3's values are those of ordering F3-1 (C2/c, 24 atoms) alone. It stands for 100% of the weight at 300 K, which is its own and that of any other orderings that weren't calculated and are assigned to it. It is periodic, so disorder among the sites isn't included.

## Polymorph F3

The phonons are the learned potential's, from a supercell of 312 atoms. In each of 40 shells of Q, 0.25 1/Å thick, 100 vectors were drawn at random. The table gives S(Q, E) in thousandths of fm² per meV and atom, averaged over ranges of Q in 1/Å. Empty rows are skipped. Below the optical modes the scattering comes from few of the vectors, and is the least sure. Warming fills the low modes, but its thermal factor also weakens every one-phonon line, so the warm spectrum can lie under the cold one at high energies.

| Energy (meV) | 20 K, Q 0 to 2 | 20 K, Q 2 to 4 | 20 K, Q 4 to 6 | 20 K, Q 6 to 8 | 20 K, Q 8 to 10 | 300 K, Q 2 to 10 |
| --- | --- | --- | --- | --- | --- | --- |
| 0.0 to 2.6 | 1.7 | 34.2 | 41.0 | 90.4 | 145.8 | 347.4 |
| 2.6 to 5.3 | 3.6 | 46.9 | 119.7 | 198.3 | 333.8 | 421.5 |
| 5.3 to 7.9 | 6.7 | 64.6 | 174.7 | 275.0 | 436.6 | 404.5 |
| 7.9 to 10.5 | 5.2 | 51.3 | 136.1 | 213.9 | 343.3 | 253.0 |
| 10.5 to 13.2 | 4.4 | 30.9 | 89.2 | 139.1 | 202.1 | 127.7 |
| 13.2 to 15.8 | 3.8 | 25.8 | 76.4 | 111.1 | 174.9 | 91.2 |
| 15.8 to 18.4 | 3.2 | 22.3 | 67.8 | 107.9 | 149.4 | 72.9 |
| 18.4 to 21.1 | 3.3 | 23.1 | 60.5 | 101.4 | 137.0 | 63.0 |
| 21.1 to 23.7 | 4.0 | 25.7 | 67.3 | 112.3 | 158.4 | 66.1 |
| 23.7 to 26.3 | 1.8 | 12.9 | 31.3 | 55.4 | 82.8 | 29.6 |
| 26.3 to 29.0 | 2.8 | 19.9 | 49.4 | 82.3 | 122.5 | 42.9 |
| 29.0 to 31.6 | 2.2 | 16.2 | 39.2 | 71.4 | 100.8 | 33.6 |
| 44.7 to 47.4 | 0.4 | 2.8 | 6.3 | 12.1 | 17.4 | 4.9 |
| 47.4 to 50.0 | 3.9 | 22.2 | 55.7 | 97.2 | 136.8 | 39.3 |
| 50.0 to 52.6 | 1.0 | 5.6 | 15.5 | 26.4 | 38.7 | 10.3 |
| 52.6 to 55.3 | 0.2 | 1.2 | 2.8 | 5.6 | 6.5 | 1.9 |
| 55.3 to 57.9 | 1.9 | 10.7 | 29.1 | 53.0 | 72.6 | 19.2 |
| 57.9 to 60.5 | 0.0 | 0.2 | 0.6 | 0.9 | 1.8 | 0.4 |
| 86.9 to 89.5 | 0.4 | 3.5 | 7.5 | 14.6 | 20.4 | 4.8 |
| 89.5 to 92.1 | 0.5 | 5.0 | 10.0 | 20.2 | 26.4 | 6.6 |
| 92.1 to 94.8 | 0.6 | 5.1 | 11.7 | 22.2 | 29.8 | 7.9 |
| 94.8 to 97.4 | 0.5 | 4.0 | 8.3 | 15.8 | 21.9 | 5.7 |
| 97.4 to 100.0 | 1.0 | 4.2 | 9.5 | 19.2 | 24.4 | 6.6 |
| 100.0 to 102.7 | 0.9 | 3.7 | 9.0 | 17.5 | 22.6 | 6.1 |

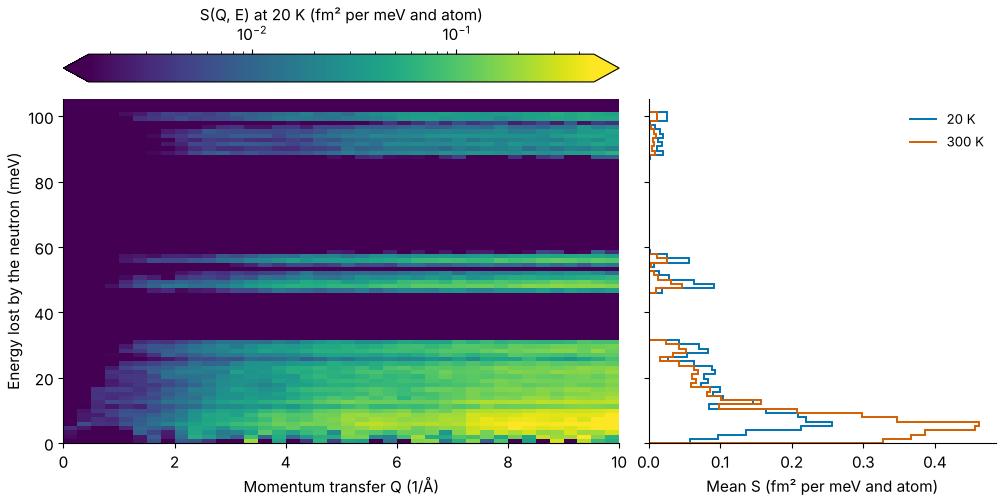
The coherent one-phonon scattering by a powder of F3 at 20 K (left, on a logarithmic scale), and its mean over Q from 2 to 10 1/Å at two temperatures (right). The speckle comes from sampling 100 vectors in each shell of Q.

These are the peaks of the mean spectrum at 20 K. A peak is a bin, 1.32 meV wide, that stands over three combined standard errors above the dip between it and any higher one. The search starts after the first bin that lies wholly above 0.1 THz, and at most the ten highest are listed.

| Energy (meV) | THz | S (fm² per meV and atom) | Standard error of S over ten batches of directions |
| --- | --- | --- | --- |
| 5.9 | 1.43 | 0.2557 | ±0.0046 |
| 12.5 | 3.02 | 0.1461 | ±0.0025 |
| 16.5 | 3.98 | 0.1000 | ±0.0010 |
| 19.1 | 4.61 | 0.0835 | ±0.0015 |
| 21.7 | 5.25 | 0.0930 | ±0.0031 |
| 28.3 | 6.84 | 0.0832 | ±0.0014 |
| 48.0 | 11.62 | 0.0921 | ±0.0012 |
| 55.9 | 13.52 | 0.0565 | ±0.0011 |
| 94.1 | 22.75 | 0.0209 | ±0.0006 |
| 100.7 | 24.34 | 0.0264 | ±0.0004 |

## Limits

As a test, six supercells were drawn from the harmonic phonons' own distribution of displacements, with zero-point motion. This is the rms force that the harmonic constants miss in them, as a share of the whole, at the first of 100, 300 and 600 K where it passes 40%. A large share need not shift an element's mean frequency much.

| T (K) | All atoms of F3 | O | K | Se | Ag |
| --- | --- | --- | --- | --- | --- |
| 300 | 28% | 30% | 36% | 24% | 48% |
| 600 | 43% | 46% | 48% | 37% | 55% |

The bars cover the sampling alone. Incoherent scattering, absorption, scattering by several phonons and the modes' widths are left out, as is which Q and E an instrument can reach. In F3 43% of the rms force at 600 K isn't harmonic, so its values at that temperature and above are rough. For Ag in F3 48% of the rms force isn't harmonic at 300 K, so that element's motion is rough from there. No separate long-range electric term is added to the phonons, so the splitting of longitudinal from transverse optical modes is missing at Γ and rough near it.
